# The melt: density, structure, diffusion, conductivity and viscosity: Na15TaVSbO15, polymorph F1

The nominal charges in Na15TaVSbO15 are Na +1, Ta +5, V +5, Sb +5 and O -2.

Classical molecular dynamics of the melt in a learned interatomic potential, with diffusion from mean squared displacements and viscosity from the Green–Kubo relation. A melt has no memory of a polymorph, so this holds for the composition. The box holds 396 atoms for 82 ps, so the melt cannot part into two liquids or lose a gas as a real one might, and diffusion in so small a box is somewhat too slow. The nuclei are classical, and the potential has no explicit electrons.

A box of 396 atoms was melted at 1960 K and drawn out into a cube. Copies were run at 1.05, 1.2 and 1.35 times 1290 K, from which a slab of polymorph F1 showed signs of melting beside its melt in the runs on the crystal. The melting point may lie well below that. Each settled for 12 ps and was measured for 20 ps at zero pressure, and then ran for 50 ps at its mean volume with a weak thermostat. The time step was 2 fs.

A run is left out if it swelled to over 2.5 times the volume of the crystal at rest, as when something boils off, or if its volume drifted steadily by over 6% from the first three tenths of the measured stretch to the last three. So is any run hotter than one that swelled.

| T (K) | Volume over the crystal's | Drift (%) | Kept |
| --- | --- | --- | --- |
| 1350 | 1.29 ± 0.02 | -2.2 | yes |
| 1550 | 1.32 ± 0.01 | -0.9 | yes |
| 1740 | 1.41 ± 0.02 | -1.2 | yes |

## Density and heat capacity

The enthalpy is measured from the crystal at rest, whose volume is 13.49 Å³ per atom. Errors are from five blocks, and are doubled, since a melt's blocks are correlated. The density is 1.66054 × 28.439/V, where 28.439 is the mean atomic mass.

| T set (K) | T found (K) | Enthalpy (meV/atom) | V (Å³/atom) | Density (g/cm³) |
| --- | --- | --- | --- | --- |
| 1350 | 1332 | 499.8 ± 6.5 | 17.47 ± 0.21 | 2.703 ± 0.032 |
| 1550 | 1548 | 567.0 ± 6.1 | 17.85 ± 0.12 | 2.645 ± 0.018 |
| 1740 | 1750 | 641.0 ± 12.2 | 18.97 ± 0.24 | 2.489 ± 0.032 |

A melt that is still settling, or boiling, shows a drift. These are successive tenths of each measured stretch, as the enthalpy and V.

| Tenth | 1350 K | 1550 K | 1740 K |
| --- | --- | --- | --- |
| 1 | 492.6, 17.55 | 574.0, 18.18 | 654.2, 18.99 |
| 2 | 491.0, 17.56 | 578.9, 17.69 | 642.7, 18.82 |
| 3 | 510.9, 17.71 | 574.2, 17.83 | 641.6, 19.18 |
| 4 | 501.5, 17.76 | 565.7, 18.02 | 657.6, 19.40 |
| 5 | 514.0, 17.74 | 570.5, 18.16 | 659.5, 19.43 |
| 6 | 503.0, 17.45 | 562.0, 17.80 | 649.2, 18.97 |
| 7 | 492.4, 17.24 | 554.8, 17.63 | 627.8, 18.62 |
| 8 | 496.8, 17.09 | 561.1, 17.69 | 621.7, 18.61 |
| 9 | 496.8, 17.24 | 565.3, 17.81 | 626.0, 18.94 |
| 10 | 498.7, 17.34 | 563.2, 17.70 | 629.4, 18.78 |

A straight line's slope is Σ (T − T̄) y / Σ (T − T̄)², with the temperatures found, and its error is from the points' errors or their scatter, whichever is larger. With y = ln V the expansion is 17.19/87395 = 197 ± 58 × 10⁻⁶/K, and with y the enthalpy the heat capacity is 29490/87395 = 0.3374 meV/K per atom, or 3.92 ± 0.38 k.

## Structure

g(r) is the density of one element's atoms at a distance r from another's, over their mean density. It was gathered in steps of 0.05 Å, and is printed in steps of 0.1 Å from the first that isn't empty.

At 1350 K:

| r (Å) | O–O | O–Na | O–V | O–Sb | O–Ta | Na–Na | Na–V | Na–Sb | Na–Ta | V–V | V–Sb | V–Ta | Sb–Sb | Sb–Ta | Ta–Ta |
| --- | --- | --- | --- | --- | --- | --- | --- | --- | --- | --- | --- | --- | --- | --- | --- |
| 1.45 | 0 | 0 | 0.01 | 0 | 0 | 0 | 0 | 0 | 0 | 0 | 0 | 0 | 0 | 0 | 0 |
| 1.55 | 0 | 0 | 0.91 | 0 | 0 | 0 | 0 | 0 | 0 | 0 | 0 | 0 | 0 | 0 | 0 |
| 1.65 | 0 | 0 | 13.52 | 0 | 0.05 | 0 | 0 | 0 | 0 | 0 | 0 | 0 | 0 | 0 | 0 |
| 1.75 | 0 | 0 | 20.23 | 0.98 | 4.20 | 0 | 0 | 0 | 0 | 0 | 0 | 0 | 0 | 0 | 0 |
| 1.85 | 0 | 0.05 | 5.51 | 9.78 | 16.33 | 0 | 0 | 0 | 0 | 0 | 0 | 0 | 0 | 0 | 0 |
| 1.95 | 0 | 0.52 | 0.59 | 15.43 | 11.11 | 0 | 0 | 0 | 0 | 0 | 0 | 0 | 0 | 0 | 0 |
| 2.05 | 0 | 1.57 | 0.04 | 8.38 | 3.44 | 0.01 | 0 | 0 | 0 | 0 | 0 | 0 | 0 | 0 | 0 |
| 2.15 | 0 | 2.61 | 0 | 2.72 | 1.17 | 0.03 | 0 | 0 | 0 | 0 | 0 | 0 | 0 | 0 | 0 |
| 2.25 | 0 | 3.09 | 0 | 0.57 | 0.23 | 0.08 | 0 | 0 | 0 | 0 | 0 | 0 | 0 | 0 | 0 |
| 2.35 | 0.02 | 2.96 | 0 | 0.19 | 0.12 | 0.18 | 0.01 | 0 | 0 | 0 | 0 | 0 | 0 | 0 | 0 |
| 2.45 | 0.13 | 2.46 | 0 | 0.04 | 0.06 | 0.32 | 0.03 | 0.01 | 0 | 0 | 0 | 0 | 0 | 0 | 0 |
| 2.55 | 0.51 | 1.92 | 0 | 0.03 | 0.03 | 0.53 | 0.13 | 0.04 | 0.02 | 0 | 0 | 0 | 0 | 0 | 0 |
| 2.65 | 1.17 | 1.50 | 0 | 0.01 | 0.03 | 0.79 | 0.32 | 0.16 | 0.07 | 0 | 0 | 0 | 0 | 0 | 0 |
| 2.75 | 1.82 | 1.19 | 0 | 0.01 | 0.02 | 1.03 | 0.76 | 0.49 | 0.30 | 0 | 0 | 0 | 0 | 0 | 0 |
| 2.85 | 1.98 | 0.96 | 0.01 | 0.01 | 0.02 | 1.25 | 1.32 | 1.00 | 0.68 | 0 | 0 | 0 | 0 | 0 | 0 |
| 2.95 | 1.74 | 0.81 | 0 | 0.01 | 0.01 | 1.39 | 1.73 | 1.64 | 1.17 | 0 | 0 | 0 | 0 | 0 | 0 |
| 3.05 | 1.42 | 0.71 | 0 | 0.01 | 0.03 | 1.53 | 2.12 | 2.39 | 1.62 | 0 | 0 | 0 | 0 | 0 | 0 |
| 3.15 | 1.13 | 0.64 | 0.01 | 0.01 | 0.03 | 1.60 | 2.24 | 2.93 | 2.19 | 0 | 0 | 0 | 0 | 0 | 0 |
| 3.25 | 0.98 | 0.60 | 0.02 | 0.02 | 0.04 | 1.58 | 2.22 | 2.93 | 2.45 | 0 | 0 | 0 | 0 | 0.03 | 0 |
| 3.35 | 0.92 | 0.60 | 0.03 | 0.03 | 0.04 | 1.54 | 2.21 | 2.79 | 2.37 | 0 | 0 | 0 | 0 | 0.08 | 0 |
| 3.45 | 0.99 | 0.58 | 0.07 | 0.07 | 0.06 | 1.45 | 2.09 | 2.41 | 2.36 | 0 | 0 | 0.03 | 0.05 | 0.13 | 0 |
| 3.55 | 1.05 | 0.60 | 0.10 | 0.07 | 0.09 | 1.35 | 2.05 | 2.07 | 2.29 | 0 | 0 | 0 | 0.05 | 0 | 0 |
| 3.65 | 1.12 | 0.63 | 0.15 | 0.08 | 0.13 | 1.25 | 1.92 | 1.94 | 2.13 | 0 | 0 | 0.05 | 0.09 | 0 | 0.09 |
| 3.75 | 1.16 | 0.66 | 0.23 | 0.13 | 0.20 | 1.19 | 1.75 | 1.76 | 1.98 | 0 | 0 | 0.02 | 0.04 | 0.02 | 0.09 |
| 3.85 | 1.21 | 0.71 | 0.30 | 0.15 | 0.25 | 1.11 | 1.62 | 1.70 | 1.94 | 0 | 0 | 0 | 0.08 | 0.12 | 0.04 |
| 3.95 | 1.24 | 0.75 | 0.43 | 0.21 | 0.28 | 1.00 | 1.46 | 1.66 | 1.70 | 0 | 0 | 0.06 | 0.12 | 0.12 | 0.35 |
| 4.05 | 1.21 | 0.81 | 0.62 | 0.31 | 0.46 | 0.97 | 1.27 | 1.39 | 1.53 | 0 | 0 | 0.02 | 0.11 | 0.13 | 0.22 |
| 4.15 | 1.12 | 0.87 | 0.81 | 0.42 | 0.51 | 0.94 | 0.98 | 1.25 | 1.28 | 0.07 | 0.02 | 0.09 | 0.04 | 0.11 | 0.25 |
| 4.25 | 1.07 | 0.97 | 0.97 | 0.53 | 0.67 | 0.94 | 0.83 | 1.13 | 1.12 | 0.03 | 0.07 | 0.07 | 0.10 | 0.13 | 0.10 |
| 4.35 | 1.04 | 1.04 | 1.12 | 0.70 | 0.80 | 0.93 | 0.68 | 0.92 | 0.89 | 0.16 | 0.05 | 0.23 | 0.03 | 0.13 | 0.16 |
| 4.45 | 0.97 | 1.12 | 1.27 | 0.85 | 1.03 | 0.88 | 0.64 | 0.76 | 0.74 | 0.12 | 0.08 | 0.15 | 0.03 | 0.18 | 0.25 |
| 4.55 | 0.93 | 1.19 | 1.42 | 1.08 | 1.19 | 0.87 | 0.58 | 0.62 | 0.59 | 0.09 | 0.03 | 0.31 | 0.09 | 0.10 | 0.12 |
| 4.65 | 0.85 | 1.27 | 1.48 | 1.26 | 1.31 | 0.86 | 0.57 | 0.50 | 0.53 | 0.25 | 0.16 | 0.51 | 0.23 | 0.14 | 0.17 |
| 4.75 | 0.82 | 1.30 | 1.62 | 1.40 | 1.48 | 0.87 | 0.56 | 0.51 | 0.55 | 0.46 | 0.23 | 0.35 | 0.22 | 0.22 | 0.13 |
| 4.85 | 0.78 | 1.32 | 1.64 | 1.56 | 1.49 | 0.82 | 0.55 | 0.48 | 0.51 | 1.01 | 0.30 | 0.73 | 0.42 | 0.51 | 0.31 |
| 4.95 | 0.74 | 1.29 | 1.61 | 1.67 | 1.63 | 0.81 | 0.56 | 0.46 | 0.50 | 0.95 | 0.43 | 0.76 | 0.50 | 0.40 | 0.27 |
| 5.05 | 0.75 | 1.26 | 1.58 | 1.69 | 1.62 | 0.82 | 0.58 | 0.49 | 0.57 | 1.41 | 0.61 | 1.27 | 0.58 | 0.77 | 0.41 |
| 5.15 | 0.75 | 1.22 | 1.46 | 1.68 | 1.60 | 0.80 | 0.63 | 0.47 | 0.57 | 1.61 | 0.70 | 1.34 | 0.51 | 0.70 | 0.74 |
| 5.25 | 0.77 | 1.17 | 1.39 | 1.60 | 1.53 | 0.85 | 0.66 | 0.58 | 0.59 | 1.78 | 0.99 | 1.43 | 1.09 | 1.03 | 0.62 |
| 5.35 | 0.78 | 1.12 | 1.32 | 1.55 | 1.50 | 0.87 | 0.74 | 0.59 | 0.64 | 1.94 | 0.96 | 1.85 | 1.11 | 1.16 | 0.83 |
| 5.45 | 0.85 | 1.06 | 1.26 | 1.42 | 1.37 | 0.90 | 0.78 | 0.64 | 0.77 | 1.91 | 1.32 | 2.00 | 1.28 | 1.76 | 0.96 |
| 5.55 | 0.88 | 1.02 | 1.08 | 1.34 | 1.29 | 0.95 | 0.85 | 0.77 | 0.75 | 2.60 | 1.65 | 2.13 | 1.41 | 1.55 | 1.09 |
| 5.65 | 0.94 | 0.98 | 1.08 | 1.22 | 1.17 | 0.97 | 0.96 | 0.81 | 0.83 | 2.16 | 1.82 | 2.17 | 1.61 | 2.15 | 1.44 |
| 5.75 | 1.00 | 0.94 | 0.95 | 1.11 | 1.12 | 1.01 | 1.01 | 0.93 | 0.94 | 2.46 | 2.20 | 2.41 | 2.00 | 2.04 | 1.42 |
| 5.85 | 1.07 | 0.92 | 0.96 | 1.02 | 1.05 | 1.06 | 1.04 | 0.93 | 1.03 | 2.15 | 2.02 | 2.65 | 1.86 | 2.25 | 1.39 |
| 5.95 | 1.12 | 0.88 | 0.86 | 0.95 | 0.97 | 1.07 | 1.07 | 1.10 | 1.09 | 2.19 | 2.12 | 2.55 | 2.04 | 2.51 | 1.40 |

At 1550 K:

| r (Å) | O–O | O–Na | O–V | O–Sb | O–Ta | Na–Na | Na–V | Na–Sb | Na–Ta | V–V | V–Sb | V–Ta | Sb–Sb | Sb–Ta | Ta–Ta |
| --- | --- | --- | --- | --- | --- | --- | --- | --- | --- | --- | --- | --- | --- | --- | --- |
| 1.55 | 0 | 0 | 1.04 | 0 | 0 | 0 | 0 | 0 | 0 | 0 | 0 | 0 | 0 | 0 | 0 |
| 1.65 | 0 | 0 | 13.29 | 0.01 | 0.10 | 0 | 0 | 0 | 0 | 0 | 0 | 0 | 0 | 0 | 0 |
| 1.75 | 0 | 0.01 | 19.65 | 1.69 | 4.87 | 0 | 0 | 0 | 0 | 0 | 0 | 0 | 0 | 0 | 0 |
| 1.85 | 0 | 0.11 | 6.54 | 11.17 | 16.34 | 0 | 0 | 0 | 0 | 0 | 0 | 0 | 0 | 0 | 0 |
| 1.95 | 0 | 0.62 | 0.87 | 14.55 | 10.78 | 0 | 0 | 0 | 0 | 0 | 0 | 0 | 0 | 0 | 0 |
| 2.05 | 0 | 1.67 | 0.11 | 7.27 | 3.64 | 0.01 | 0 | 0 | 0 | 0 | 0 | 0 | 0 | 0 | 0 |
| 2.15 | 0 | 2.61 | 0.01 | 2.21 | 1.02 | 0.04 | 0 | 0 | 0 | 0 | 0 | 0 | 0 | 0 | 0 |
| 2.25 | 0.01 | 3.00 | 0 | 0.68 | 0.38 | 0.09 | 0 | 0 | 0 | 0 | 0 | 0 | 0 | 0 | 0 |
| 2.35 | 0.03 | 2.79 | 0 | 0.15 | 0.15 | 0.17 | 0.01 | 0 | 0 | 0 | 0 | 0 | 0 | 0 | 0 |
| 2.45 | 0.15 | 2.32 | 0 | 0.03 | 0.08 | 0.37 | 0.03 | 0 | 0.01 | 0 | 0 | 0 | 0 | 0 | 0 |
| 2.55 | 0.52 | 1.90 | 0 | 0.04 | 0.04 | 0.57 | 0.14 | 0.04 | 0.04 | 0 | 0 | 0 | 0 | 0 | 0 |
| 2.65 | 1.11 | 1.51 | 0 | 0.02 | 0.02 | 0.79 | 0.38 | 0.24 | 0.06 | 0 | 0 | 0 | 0 | 0 | 0 |
| 2.75 | 1.64 | 1.22 | 0.01 | 0.02 | 0.02 | 1.02 | 0.97 | 0.54 | 0.33 | 0 | 0 | 0 | 0 | 0 | 0 |
| 2.85 | 1.90 | 0.99 | 0 | 0.03 | 0.03 | 1.21 | 1.49 | 1.08 | 0.63 | 0 | 0 | 0 | 0 | 0 | 0 |
| 2.95 | 1.77 | 0.85 | 0 | 0.01 | 0.03 | 1.40 | 1.87 | 1.65 | 1.13 | 0 | 0 | 0 | 0 | 0 | 0.07 |
| 3.05 | 1.47 | 0.76 | 0.01 | 0.02 | 0.04 | 1.50 | 1.97 | 2.11 | 1.88 | 0 | 0 | 0 | 0 | 0 | 0 |
| 3.15 | 1.24 | 0.67 | 0.02 | 0.03 | 0.03 | 1.55 | 2.16 | 2.46 | 2.24 | 0 | 0 | 0 | 0 | 0 | 0.25 |
| 3.25 | 1.08 | 0.63 | 0.02 | 0.03 | 0.05 | 1.54 | 2.29 | 2.50 | 2.35 | 0 | 0.03 | 0 | 0 | 0 | 0.18 |
| 3.35 | 0.98 | 0.60 | 0.05 | 0.04 | 0.06 | 1.50 | 2.15 | 2.42 | 2.43 | 0 | 0 | 0 | 0 | 0 | 0.11 |
| 3.45 | 1.02 | 0.60 | 0.09 | 0.05 | 0.09 | 1.40 | 2.13 | 2.44 | 2.30 | 0 | 0.03 | 0 | 0 | 0 | 0.11 |
| 3.55 | 1.04 | 0.62 | 0.13 | 0.09 | 0.12 | 1.31 | 1.90 | 2.27 | 2.27 | 0 | 0 | 0 | 0.05 | 0.03 | 0.40 |
| 3.65 | 1.12 | 0.65 | 0.16 | 0.13 | 0.15 | 1.25 | 1.90 | 1.97 | 2.08 | 0 | 0.05 | 0.02 | 0 | 0 | 0.43 |
| 3.75 | 1.15 | 0.67 | 0.24 | 0.17 | 0.21 | 1.18 | 1.77 | 1.85 | 1.96 | 0 | 0 | 0.07 | 0.04 | 0.02 | 0.09 |
| 3.85 | 1.18 | 0.70 | 0.41 | 0.24 | 0.27 | 1.12 | 1.56 | 1.78 | 1.80 | 0 | 0.04 | 0.06 | 0.04 | 0.02 | 0.08 |
| 3.95 | 1.18 | 0.76 | 0.46 | 0.25 | 0.38 | 1.08 | 1.44 | 1.59 | 1.70 | 0 | 0.02 | 0.02 | 0.08 | 0.04 | 0.04 |
| 4.05 | 1.15 | 0.81 | 0.69 | 0.38 | 0.42 | 1.01 | 1.19 | 1.44 | 1.57 | 0 | 0 | 0.11 | 0.08 | 0.02 | 0.08 |
| 4.15 | 1.14 | 0.87 | 0.81 | 0.47 | 0.54 | 0.97 | 0.95 | 1.26 | 1.30 | 0 | 0.09 | 0.05 | 0.04 | 0.07 | 0.07 |
| 4.25 | 1.07 | 0.95 | 0.93 | 0.59 | 0.71 | 0.96 | 0.82 | 1.07 | 1.08 | 0.04 | 0.10 | 0.07 | 0 | 0.07 | 0.03 |
| 4.35 | 1.00 | 1.01 | 1.07 | 0.75 | 0.84 | 0.92 | 0.71 | 0.93 | 0.89 | 0.07 | 0.23 | 0.18 | 0.03 | 0.05 | 0.33 |
| 4.45 | 0.94 | 1.10 | 1.26 | 0.95 | 0.99 | 0.91 | 0.66 | 0.75 | 0.79 | 0.16 | 0.21 | 0.21 | 0.06 | 0.09 | 0.13 |
| 4.55 | 0.93 | 1.18 | 1.39 | 1.08 | 1.12 | 0.88 | 0.57 | 0.65 | 0.67 | 0.18 | 0.30 | 0.32 | 0.15 | 0.06 | 0.24 |
| 4.65 | 0.86 | 1.23 | 1.58 | 1.30 | 1.24 | 0.85 | 0.59 | 0.61 | 0.59 | 0.35 | 0.48 | 0.36 | 0.03 | 0.20 | 0.23 |
| 4.75 | 0.83 | 1.28 | 1.57 | 1.35 | 1.41 | 0.86 | 0.57 | 0.57 | 0.53 | 0.50 | 0.46 | 0.46 | 0.14 | 0.33 | 0.36 |
| 4.85 | 0.81 | 1.29 | 1.55 | 1.52 | 1.52 | 0.83 | 0.51 | 0.51 | 0.52 | 0.66 | 0.56 | 0.56 | 0.13 | 0.33 | 0.43 |
| 4.95 | 0.78 | 1.27 | 1.52 | 1.61 | 1.56 | 0.83 | 0.61 | 0.48 | 0.58 | 0.92 | 1.02 | 0.69 | 0.31 | 0.50 | 0.64 |
| 5.05 | 0.75 | 1.25 | 1.54 | 1.65 | 1.61 | 0.84 | 0.58 | 0.49 | 0.57 | 0.93 | 1.24 | 1.15 | 0.39 | 0.49 | 0.86 |
| 5.15 | 0.79 | 1.21 | 1.51 | 1.55 | 1.59 | 0.85 | 0.64 | 0.52 | 0.58 | 1.23 | 1.43 | 1.05 | 0.47 | 0.85 | 0.90 |
| 5.25 | 0.78 | 1.16 | 1.36 | 1.56 | 1.48 | 0.86 | 0.70 | 0.59 | 0.64 | 1.59 | 1.69 | 1.19 | 0.93 | 0.93 | 0.98 |
| 5.35 | 0.82 | 1.10 | 1.29 | 1.51 | 1.46 | 0.86 | 0.76 | 0.58 | 0.66 | 1.86 | 1.77 | 1.34 | 0.99 | 1.04 | 1.29 |
| 5.45 | 0.85 | 1.06 | 1.22 | 1.40 | 1.36 | 0.88 | 0.81 | 0.64 | 0.69 | 2.19 | 1.87 | 1.91 | 1.16 | 1.54 | 1.35 |
| 5.55 | 0.90 | 1.04 | 1.16 | 1.34 | 1.29 | 0.92 | 0.88 | 0.75 | 0.79 | 1.91 | 2.10 | 1.79 | 1.40 | 1.51 | 1.32 |
| 5.65 | 0.96 | 0.98 | 1.00 | 1.29 | 1.17 | 0.98 | 0.94 | 0.79 | 0.82 | 2.27 | 2.36 | 1.99 | 1.25 | 1.65 | 1.72 |
| 5.75 | 1.00 | 0.95 | 0.95 | 1.12 | 1.08 | 1.01 | 0.99 | 0.86 | 0.94 | 1.99 | 2.10 | 1.83 | 1.64 | 1.90 | 2.02 |
| 5.85 | 1.06 | 0.92 | 0.89 | 1.03 | 1.07 | 1.04 | 1.02 | 0.95 | 1.03 | 2.08 | 2.42 | 2.04 | 2.25 | 2.21 | 1.86 |
| 5.95 | 1.09 | 0.90 | 0.91 | 0.98 | 0.99 | 1.07 | 1.11 | 1.05 | 1.10 | 1.82 | 2.35 | 2.30 | 2.19 | 2.13 | 2.03 |

At 1740 K:

| r (Å) | O–O | O–Na | O–V | O–Sb | O–Ta | Na–Na | Na–V | Na–Sb | Na–Ta | V–V | V–Sb | V–Ta | Sb–Sb | Sb–Ta | Ta–Ta |
| --- | --- | --- | --- | --- | --- | --- | --- | --- | --- | --- | --- | --- | --- | --- | --- |
| 1.45 | 0 | 0 | 0.02 | 0 | 0 | 0 | 0 | 0 | 0 | 0 | 0 | 0 | 0 | 0 | 0 |
| 1.55 | 0 | 0 | 1.54 | 0 | 0 | 0 | 0 | 0 | 0 | 0 | 0 | 0 | 0 | 0 | 0 |
| 1.65 | 0 | 0 | 14.31 | 0.05 | 0.17 | 0 | 0 | 0 | 0 | 0 | 0 | 0 | 0 | 0 | 0 |
| 1.75 | 0 | 0.01 | 19.66 | 2.57 | 6.07 | 0 | 0 | 0 | 0 | 0 | 0 | 0 | 0 | 0 | 0 |
| 1.85 | 0 | 0.14 | 7.32 | 12.77 | 16.91 | 0 | 0 | 0 | 0 | 0 | 0 | 0 | 0 | 0 | 0 |
| 1.95 | 0 | 0.78 | 1.12 | 13.72 | 11.06 | 0 | 0 | 0 | 0 | 0 | 0 | 0 | 0 | 0 | 0 |
| 2.05 | 0 | 1.80 | 0.13 | 6.81 | 3.35 | 0.01 | 0 | 0 | 0 | 0 | 0 | 0 | 0 | 0 | 0 |
| 2.15 | 0 | 2.67 | 0.01 | 2.36 | 0.73 | 0.04 | 0 | 0 | 0 | 0 | 0 | 0 | 0 | 0 | 0 |
| 2.25 | 0 | 2.88 | 0 | 0.80 | 0.26 | 0.11 | 0 | 0 | 0 | 0 | 0 | 0 | 0 | 0 | 0 |
| 2.35 | 0.04 | 2.67 | 0 | 0.22 | 0.09 | 0.21 | 0.01 | 0 | 0 | 0 | 0 | 0 | 0 | 0 | 0 |
| 2.45 | 0.17 | 2.28 | 0 | 0.08 | 0.05 | 0.33 | 0.09 | 0.01 | 0.01 | 0 | 0 | 0 | 0 | 0 | 0 |
| 2.55 | 0.51 | 1.84 | 0 | 0.04 | 0.04 | 0.56 | 0.22 | 0.08 | 0.02 | 0 | 0 | 0 | 0 | 0 | 0 |
| 2.65 | 1.03 | 1.50 | 0 | 0.02 | 0.02 | 0.78 | 0.53 | 0.24 | 0.11 | 0 | 0 | 0 | 0 | 0 | 0 |
| 2.75 | 1.56 | 1.20 | 0 | 0.02 | 0.02 | 0.99 | 0.87 | 0.50 | 0.43 | 0 | 0 | 0 | 0 | 0 | 0 |
| 2.85 | 1.85 | 1.01 | 0 | 0.03 | 0.02 | 1.17 | 1.37 | 0.97 | 0.66 | 0 | 0 | 0 | 0 | 0 | 0 |
| 2.95 | 1.82 | 0.85 | 0 | 0.04 | 0.02 | 1.30 | 1.87 | 1.60 | 1.13 | 0 | 0 | 0 | 0 | 0 | 0 |
| 3.05 | 1.59 | 0.78 | 0.01 | 0.03 | 0.04 | 1.43 | 2.10 | 2.07 | 1.55 | 0 | 0 | 0 | 0 | 0 | 0 |
| 3.15 | 1.32 | 0.70 | 0.01 | 0.04 | 0.04 | 1.47 | 2.03 | 2.37 | 1.92 | 0 | 0 | 0 | 0 | 0 | 0 |
| 3.25 | 1.09 | 0.67 | 0.02 | 0.04 | 0.04 | 1.47 | 2.17 | 2.54 | 2.03 | 0 | 0 | 0 | 0 | 0 | 0 |
| 3.35 | 0.98 | 0.64 | 0.04 | 0.05 | 0.06 | 1.46 | 2.11 | 2.49 | 2.24 | 0 | 0 | 0 | 0 | 0 | 0 |
| 3.45 | 0.97 | 0.64 | 0.09 | 0.08 | 0.09 | 1.40 | 2.16 | 2.38 | 2.23 | 0 | 0 | 0 | 0 | 0.03 | 0 |
| 3.55 | 1.00 | 0.64 | 0.11 | 0.11 | 0.10 | 1.28 | 2.11 | 2.18 | 2.15 | 0 | 0 | 0 | 0 | 0.03 | 0 |
| 3.65 | 1.04 | 0.65 | 0.19 | 0.16 | 0.16 | 1.25 | 1.89 | 1.96 | 2.22 | 0 | 0 | 0.07 | 0 | 0.03 | 0 |
| 3.75 | 1.08 | 0.68 | 0.22 | 0.15 | 0.18 | 1.23 | 1.85 | 1.87 | 2.11 | 0 | 0 | 0 | 0.09 | 0.02 | 0 |
| 3.85 | 1.16 | 0.73 | 0.37 | 0.19 | 0.28 | 1.15 | 1.66 | 1.75 | 1.83 | 0 | 0.02 | 0.04 | 0 | 0.04 | 0 |
| 3.95 | 1.17 | 0.76 | 0.46 | 0.30 | 0.33 | 1.10 | 1.36 | 1.67 | 1.85 | 0 | 0 | 0.04 | 0 | 0.11 | 0 |
| 4.05 | 1.15 | 0.80 | 0.62 | 0.35 | 0.40 | 1.05 | 1.13 | 1.44 | 1.45 | 0.04 | 0.02 | 0.04 | 0.12 | 0.04 | 0.04 |
| 4.15 | 1.10 | 0.88 | 0.73 | 0.45 | 0.57 | 1.02 | 1.03 | 1.31 | 1.31 | 0 | 0.12 | 0.06 | 0.04 | 0.17 | 0 |
| 4.25 | 1.05 | 0.92 | 0.87 | 0.55 | 0.63 | 0.99 | 0.88 | 1.11 | 1.09 | 0.11 | 0.05 | 0.06 | 0.07 | 0.05 | 0.04 |
| 4.35 | 1.01 | 1.00 | 1.00 | 0.69 | 0.84 | 0.97 | 0.76 | 0.97 | 0.91 | 0.28 | 0.09 | 0.16 | 0.10 | 0.07 | 0.07 |
| 4.45 | 0.98 | 1.07 | 1.23 | 0.93 | 0.94 | 0.95 | 0.70 | 0.74 | 0.82 | 0.13 | 0.10 | 0.22 | 0.17 | 0.13 | 0.07 |
| 4.55 | 0.92 | 1.13 | 1.30 | 1.04 | 1.02 | 0.91 | 0.56 | 0.66 | 0.72 | 0.23 | 0.23 | 0.24 | 0.23 | 0.24 | 0.13 |
| 4.65 | 0.88 | 1.20 | 1.44 | 1.14 | 1.24 | 0.87 | 0.58 | 0.57 | 0.63 | 0.40 | 0.23 | 0.32 | 0.31 | 0.11 | 0.15 |
| 4.75 | 0.84 | 1.24 | 1.52 | 1.34 | 1.31 | 0.86 | 0.60 | 0.59 | 0.61 | 0.56 | 0.31 | 0.71 | 0.32 | 0.22 | 0.18 |
| 4.85 | 0.82 | 1.26 | 1.53 | 1.40 | 1.42 | 0.85 | 0.59 | 0.55 | 0.59 | 0.73 | 0.41 | 0.69 | 0.48 | 0.28 | 0.34 |
| 4.95 | 0.79 | 1.25 | 1.49 | 1.53 | 1.49 | 0.84 | 0.63 | 0.53 | 0.58 | 0.71 | 0.57 | 0.79 | 0.43 | 0.45 | 0.54 |
| 5.05 | 0.78 | 1.24 | 1.47 | 1.55 | 1.49 | 0.84 | 0.62 | 0.53 | 0.59 | 0.96 | 0.73 | 1.15 | 0.55 | 0.43 | 0.68 |
| 5.15 | 0.79 | 1.20 | 1.42 | 1.54 | 1.52 | 0.82 | 0.66 | 0.61 | 0.60 | 1.10 | 1.01 | 1.18 | 0.60 | 0.88 | 0.73 |
| 5.25 | 0.81 | 1.15 | 1.35 | 1.55 | 1.51 | 0.85 | 0.69 | 0.58 | 0.60 | 1.25 | 1.02 | 1.36 | 0.70 | 0.67 | 1.08 |
| 5.35 | 0.81 | 1.12 | 1.35 | 1.47 | 1.44 | 0.85 | 0.73 | 0.68 | 0.67 | 1.37 | 1.54 | 1.65 | 0.86 | 1.01 | 1.04 |
| 5.45 | 0.87 | 1.07 | 1.19 | 1.36 | 1.36 | 0.89 | 0.81 | 0.72 | 0.72 | 1.14 | 1.79 | 1.89 | 0.72 | 1.19 | 1.32 |
| 5.55 | 0.89 | 1.05 | 1.11 | 1.34 | 1.27 | 0.92 | 0.90 | 0.77 | 0.76 | 1.49 | 1.69 | 1.88 | 1.51 | 1.54 | 1.44 |
| 5.65 | 0.93 | 1.01 | 1.02 | 1.26 | 1.22 | 0.96 | 0.93 | 0.76 | 0.79 | 1.50 | 2.31 | 2.10 | 1.85 | 1.83 | 1.43 |
| 5.75 | 0.99 | 0.97 | 1.00 | 1.17 | 1.20 | 0.98 | 0.97 | 0.86 | 0.89 | 1.95 | 1.96 | 2.16 | 1.67 | 1.96 | 1.75 |
| 5.85 | 1.04 | 0.95 | 1.00 | 1.06 | 1.06 | 1.02 | 1.04 | 0.92 | 0.97 | 1.86 | 2.20 | 2.08 | 2.10 | 2.07 | 1.42 |
| 5.95 | 1.09 | 0.93 | 0.92 | 1.05 | 1.02 | 1.05 | 1.09 | 0.96 | 0.98 | 1.74 | 2.28 | 2.46 | 1.92 | 2.10 | 1.80 |

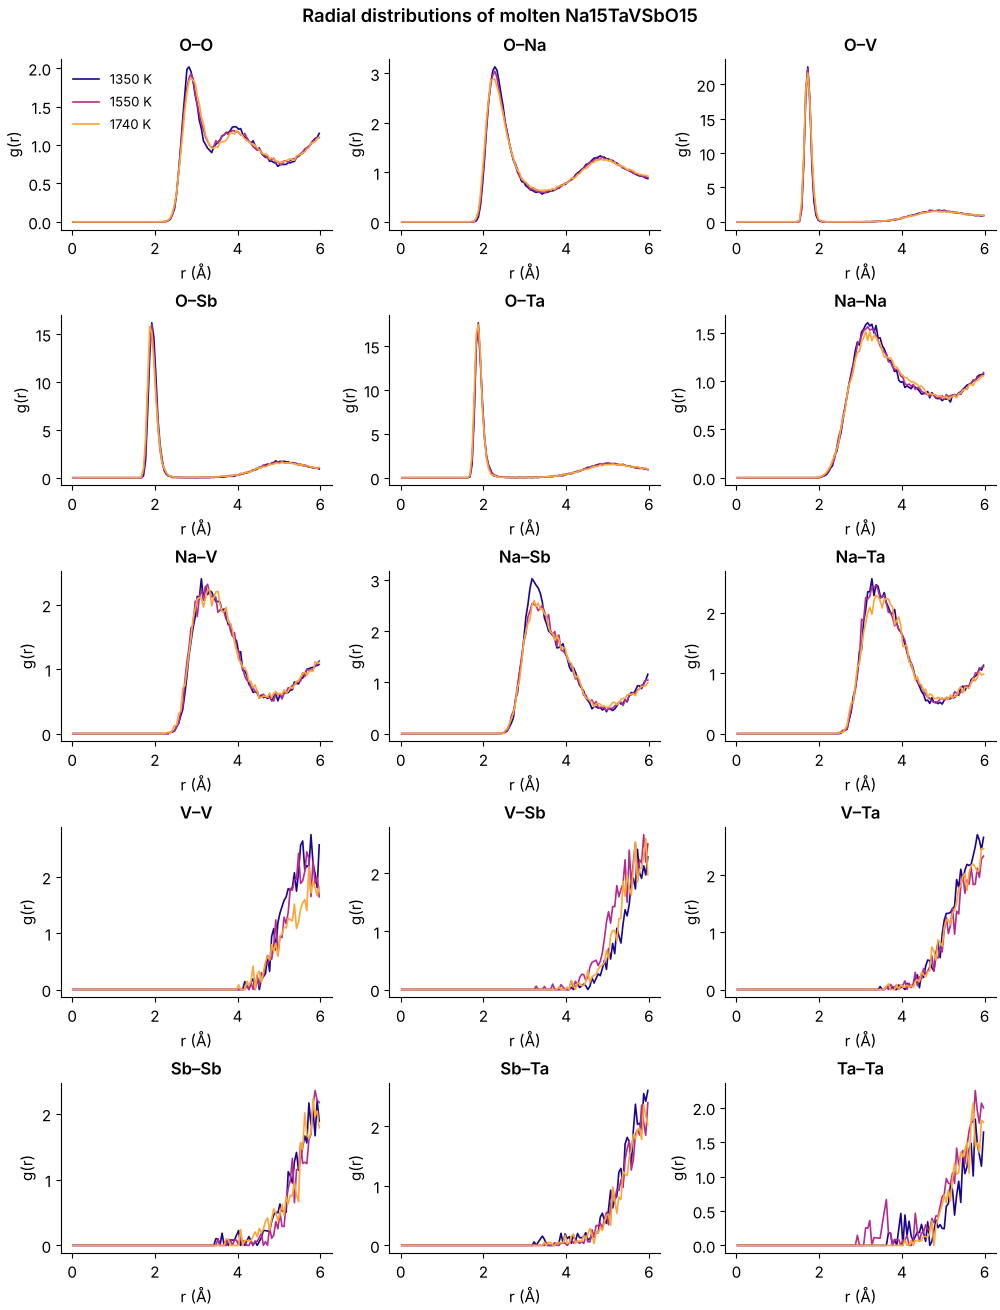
The radial distribution of each pair of elements in molten Na15TaVSbO15, at 1350, 1550 and 1740 K.

The number of neighbours is the integral of 4πr²ρ g(r) out to the minimum after the first peak, on the finer steps. A peak under 0.8 doesn't count, and a pair is left out unless g(r), smoothed, then falls to under 1 and under 0.6 of the peak within the range gathered.

| T (K) | Pair | Peak (Å) | Height | Minimum (Å) | Of the second round the first | Of the first round the second |
| --- | --- | --- | --- | --- | --- | --- |
| 1350 | O–O | 2.83 | 2.0 | 5.05 | 12.93 | 12.93 |
| 1550 | O–O | 2.88 | 1.9 | 5.05 | 12.66 | 12.66 |
| 1740 | O–O | 2.88 | 1.9 | 5.05 | 11.87 | 11.87 |
| 1350 | O–Na | 2.27 | 3.1 | 3.45 | 4.70 | 4.70 |
| 1550 | O–Na | 2.27 | 3.0 | 3.45 | 4.63 | 4.63 |
| 1740 | O–Na | 2.27 | 2.9 | 3.45 | 4.39 | 4.39 |
| 1350 | O–V | 1.73 | 22.5 | 2.30 | 0.27 | 4.00 |
| 1550 | O–V | 1.73 | 22.3 | 2.30 | 0.27 | 4.00 |
| 1740 | O–V | 1.73 | 21.6 | 2.30 | 0.27 | 4.00 |
| 1350 | O–Sb | 1.93 | 16.2 | 2.85 | 0.32 | 4.82 |
| 1550 | O–Sb | 1.93 | 16.0 | 3.00 | 0.31 | 4.63 |
| 1740 | O–Sb | 1.88 | 15.8 | 2.75 | 0.30 | 4.51 |
| 1350 | O–Ta | 1.88 | 17.7 | 2.80 | 0.29 | 4.37 |
| 1550 | O–Ta | 1.88 | 17.3 | 2.80 | 0.29 | 4.35 |
| 1740 | O–Ta | 1.88 | 17.5 | 2.95 | 0.28 | 4.19 |
| 1350 | Na–Na | 3.18 | 1.6 | 5.10 | 13.30 | 13.30 |
| 1550 | Na–Na | 3.18 | 1.6 | 4.95 | 12.05 | 12.05 |
| 1740 | Na–Na | 3.12 | 1.5 | 5.15 | 12.70 | 12.70 |
| 1350 | Na–V | 3.12 | 2.4 | 4.80 | 0.85 | 12.68 |
| 1550 | Na–V | 3.28 | 2.3 | 4.85 | 0.84 | 12.58 |
| 1740 | Na–V | 3.28 | 2.2 | 4.65 | 0.75 | 11.24 |
| 1350 | Na–Sb | 3.18 | 3.0 | 5.00 | 0.99 | 14.81 |
| 1550 | Na–Sb | 3.18 | 2.5 | 5.00 | 0.96 | 14.35 |
| 1740 | Na–Sb | 3.23 | 2.6 | 5.00 | 0.90 | 13.55 |
| 1350 | Na–Ta | 3.28 | 2.6 | 4.90 | 0.92 | 13.84 |
| 1550 | Na–Ta | 3.38 | 2.4 | 4.85 | 0.89 | 13.41 |
| 1740 | Na–Ta | 3.38 | 2.3 | 5.05 | 0.89 | 13.41 |

## Diffusion

The mean squared displacement of O, in Å²:

| Time (ps) | 1350 K | 1550 K | 1740 K |
| --- | --- | --- | --- |
| 0.1 | 0.45 | 0.53 | 0.63 |
| 0.2 | 0.87 | 1.04 | 1.30 |
| 0.3 | 1.18 | 1.44 | 1.84 |
| 0.4 | 1.43 | 1.78 | 2.32 |
| 0.7 | 2.05 | 2.60 | 3.50 |
| 1.2 | 2.88 | 3.71 | 5.07 |
| 1.9 | 3.86 | 4.99 | 6.80 |
| 3.1 | 5.19 | 6.73 | 9.15 |
| 5.0 | 6.84 | 9.02 | 12.29 |
| 7.5 | 8.57 | 11.43 | 15.96 |
| 10.0 | 10.02 | 13.46 | 18.84 |
| 12.5 | 11.32 | 15.23 | 21.93 |
| 15.0 | 12.65 | 16.93 | 24.57 |
| 17.5 | 13.89 | 18.57 | 27.53 |
| 20.0 | 14.98 | 19.34 | 30.59 |

The mean squared displacement of Na, in Å²:

| Time (ps) | 1350 K | 1550 K | 1740 K |
| --- | --- | --- | --- |
| 0.1 | 0.68 | 0.79 | 0.93 |
| 0.2 | 1.23 | 1.46 | 1.82 |
| 0.3 | 1.67 | 2.03 | 2.60 |
| 0.4 | 2.08 | 2.55 | 3.34 |
| 0.7 | 3.20 | 4.00 | 5.44 |
| 1.2 | 4.97 | 6.31 | 8.84 |
| 1.9 | 7.45 | 9.46 | 13.51 |
| 3.1 | 11.62 | 14.96 | 21.49 |
| 5.0 | 18.07 | 23.75 | 34.16 |
| 7.5 | 26.65 | 35.08 | 50.35 |
| 10.0 | 34.83 | 46.88 | 66.01 |
| 12.5 | 42.47 | 57.75 | 82.05 |
| 15.0 | 50.32 | 69.40 | 97.64 |
| 17.5 | 57.66 | 80.19 | 112.99 |
| 20.0 | 65.08 | 91.09 | 128.98 |

The mean squared displacement of V, in Å²:

| Time (ps) | 1350 K | 1550 K | 1740 K |
| --- | --- | --- | --- |
| 0.1 | 0.21 | 0.24 | 0.28 |
| 0.2 | 0.44 | 0.52 | 0.65 |
| 0.3 | 0.59 | 0.71 | 0.91 |
| 0.4 | 0.70 | 0.86 | 1.13 |
| 0.7 | 0.94 | 1.19 | 1.66 |
| 1.2 | 1.23 | 1.63 | 2.40 |
| 1.9 | 1.58 | 2.13 | 3.30 |
| 3.1 | 2.11 | 2.88 | 4.84 |
| 5.0 | 2.83 | 4.03 | 7.66 |
| 7.5 | 3.78 | 5.48 | 11.21 |
| 10.0 | 4.64 | 6.53 | 14.16 |
| 12.5 | 5.21 | 7.46 | 17.30 |
| 15.0 | 6.04 | 8.57 | 20.31 |
| 17.5 | 6.80 | 10.21 | 23.51 |
| 20.0 | 7.55 | 9.94 | 26.55 |

The mean squared displacement of Sb, in Å²:

| Time (ps) | 1350 K | 1550 K | 1740 K |
| --- | --- | --- | --- |
| 0.1 | 0.13 | 0.16 | 0.18 |
| 0.2 | 0.31 | 0.38 | 0.46 |
| 0.3 | 0.43 | 0.55 | 0.69 |
| 0.4 | 0.51 | 0.67 | 0.88 |
| 0.7 | 0.69 | 0.95 | 1.29 |
| 1.2 | 0.93 | 1.32 | 1.82 |
| 1.9 | 1.22 | 1.74 | 2.47 |
| 3.1 | 1.69 | 2.40 | 3.59 |
| 5.0 | 2.40 | 3.38 | 5.37 |
| 7.5 | 3.26 | 4.64 | 7.75 |
| 10.0 | 3.98 | 5.77 | 9.95 |
| 12.5 | 4.81 | 6.83 | 12.09 |
| 15.0 | 5.55 | 7.81 | 13.81 |
| 17.5 | 6.59 | 8.59 | 16.03 |
| 20.0 | 7.40 | 8.98 | 18.46 |

The mean squared displacement of Ta, in Å²:

| Time (ps) | 1350 K | 1550 K | 1740 K |
| --- | --- | --- | --- |
| 0.1 | 0.12 | 0.13 | 0.15 |
| 0.2 | 0.32 | 0.36 | 0.44 |
| 0.3 | 0.48 | 0.55 | 0.72 |
| 0.4 | 0.59 | 0.69 | 0.96 |
| 0.7 | 0.82 | 0.99 | 1.47 |
| 1.2 | 1.10 | 1.37 | 2.06 |
| 1.9 | 1.45 | 1.84 | 2.73 |
| 3.1 | 1.95 | 2.55 | 3.83 |
| 5.0 | 2.73 | 3.59 | 5.64 |
| 7.5 | 3.70 | 4.72 | 7.81 |
| 10.0 | 4.48 | 5.97 | 9.65 |
| 12.5 | 5.19 | 6.97 | 11.27 |
| 15.0 | 6.29 | 7.92 | 12.59 |
| 17.5 | 6.95 | 8.83 | 13.62 |
| 20.0 | 7.73 | 8.70 | 14.91 |

D is a sixth of the slope between a tenth and four tenths of the run, with an error from resampling the atoms. The table has it in 10⁻⁵ cm²/s, which is a tenth of an Å²/ps.

| Element | 1350 K | 1550 K | 1740 K |
| --- | --- | --- | --- |
| O | 0.90 ± 0.05 | 1.16 ± 0.07 | 1.99 ± 0.11 |
| Na | 5.20 ± 0.21 | 7.49 ± 0.33 | 10.51 ± 0.51 |
| V | 0.51 ± 0.09 | 0.70 ± 0.18 | 2.08 ± 0.26 |
| Sb | 0.55 ± 0.06 | 0.64 ± 0.14 | 1.42 ± 0.27 |
| Ta | 0.55 ± 0.08 | 0.61 ± 0.08 | 1.01 ± 0.16 |

## Ionic conductivity

If the ions moved independently with their nominal charges, σ would be Σ N q² D / (V kT), which is 16.02 S/cm when q is in e, D in Å²/ps, V in Å³ and kT in eV. At 1350 K that is 16.02 × (180 × 2² × 0.0897 + 180 × 1² × 0.5204 + 12 × 5² × 0.0514 + 12 × 5² × 0.0553 + 12 × 5² × 0.0555)/(6918 × 0.1163) = 4.12 S/cm. Ions that are bound in a complex move together and carry less. So the second value uses the growth of the squared total dipole, Σ q r, between 1 and 3 ps, in the place of 6 t Σ N q² D. Its error is from five blocks.

| T (K) | Independent (S/cm) | Dipole's growth over 6 t V (e²/Å ps) | Together (S/cm) |
| --- | --- | --- | --- |
| 1350 | 4.12 ± 0.13 | 3.24e-2 ± 5.88e-3 | 4.47 ± 0.81 |
| 1550 | 4.69 ± 0.18 | 2.24e-2 ± 3.22e-3 | 2.68 ± 0.39 |
| 1740 | 6.66 ± 0.24 | 4.25e-2 ± 1.07e-2 | 4.54 ± 1.15 |

## Viscosity

The viscosity is V/kT times the integral of a shear stress's correlation with itself. Five independent shear stresses were followed, each in two halves of the run, and the error is the standard error of those ten. The table has the integral in mPa s against its upper limit.

| Limit (ps) | 1350 K | 1550 K | 1740 K |
| --- | --- | --- | --- |
| 0.2 | 1.86 ± 0.14 | 1.72 ± 0.08 | 1.47 ± 0.10 |
| 0.4 | 2.54 ± 0.23 | 2.30 ± 0.10 | 1.89 ± 0.15 |
| 0.6 | 2.96 ± 0.32 | 2.69 ± 0.15 | 2.15 ± 0.16 |
| 0.8 | 3.35 ± 0.42 | 2.93 ± 0.19 | 2.21 ± 0.20 |
| 1.0 | 3.71 ± 0.47 | 3.22 ± 0.21 | 2.29 ± 0.24 |
| 1.2 | 4.04 ± 0.50 | 3.39 ± 0.24 | 2.44 ± 0.28 |
| 1.4 | 4.33 ± 0.56 | 3.47 ± 0.31 | 2.47 ± 0.28 |
| 1.6 | 4.60 ± 0.64 | 3.58 ± 0.39 | 2.46 ± 0.30 |
| 1.8 | 4.79 ± 0.72 | 3.78 ± 0.47 | 2.41 ± 0.35 |
| 2.0 | 4.96 ± 0.79 | 3.98 ± 0.55 | 2.38 ± 0.37 |
| 2.2 | 5.12 ± 0.86 | 4.10 ± 0.61 | 2.34 ± 0.37 |
| 2.4 | 5.33 ± 0.90 | 4.11 ± 0.70 | 2.39 ± 0.37 |
| 2.6 | 5.57 ± 0.96 | 4.14 ± 0.78 | 2.38 ± 0.39 |
| 2.8 | 5.75 ± 1.04 | 4.31 ± 0.82 | 2.40 ± 0.36 |
| 3.0 | 5.92 ± 1.12 | 4.45 ± 0.85 | 2.38 ± 0.37 |
| 3.2 | 6.10 ± 1.21 | 4.58 ± 0.91 | 2.32 ± 0.39 |
| 3.4 | 6.27 ± 1.31 | 4.78 ± 0.95 | 2.17 ± 0.39 |
| 3.6 | 6.38 ± 1.37 | 4.94 ± 0.97 | 2.09 ± 0.42 |
| 3.8 | 6.47 ± 1.41 | 5.09 ± 0.97 | 2.00 ± 0.42 |
| 4.0 | 6.63 ± 1.45 | 5.01 ± 0.96 | 1.91 ± 0.42 |

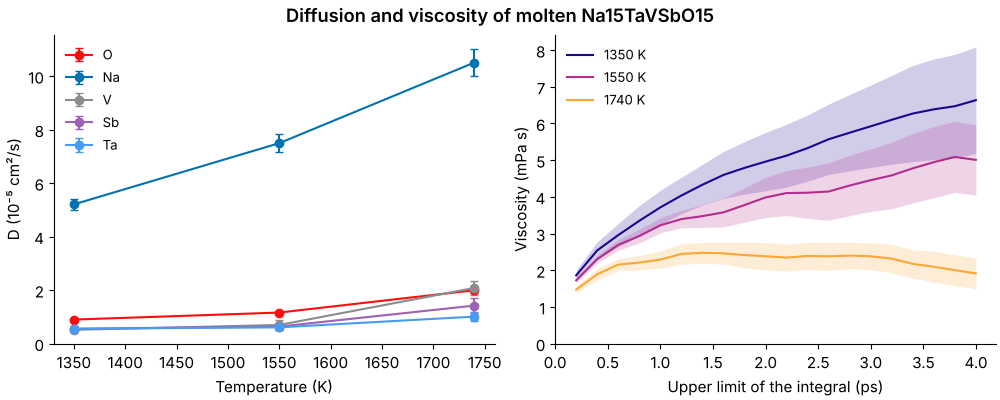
Each element's diffusion coefficient in molten Na15TaVSbO15 against temperature (left), and the Green–Kubo integral of its shear stress with its standard error (right). Its noise grows with the limit, so a viscosity is read from the first stretch that rises by under 15%, if there is one, and leaves out any later drift.

Noise grows with the limit, so the value taken is the mean over the first stretch, from 0.6, 1, 1.4 or 2 ps to twice that, in which the integral rises by under 15%. Half that stretch's change is added to its error in quadrature. Failing such a stretch the last is used, and gives only a lower limit if the rise is larger than the error. At 1350 K it is over 5.86 ± 1.41 mPa s, from 2 to 4 ps. At 1550 K it is over 4.50 ± 0.97 mPa s, from 2 to 4 ps. At 1740 K it is 2.27 ± 0.26 mPa s, from 0.6 to 1.2 ps.

In the runs of the melt the potential warned, for 3% of the configurations, that two atoms were unusually close.
